# Infrared spectrum and reflectivity: TaVAu2O6, polymorph F2

The nominal charges in TaVAu2O6 are Ta +5, V +5, Au +1 and O -2.

The state of this polymorph that was run is F2-1.

## The lines

A vibration absorbs infrared light if it moves charge. Its dipole p is the sum over the atoms of the Born charge times the mass-weighted eigenvector over the root of the mass. The modes are from r²SCAN+rVV10 and the Born charges from r²SCAN, both in our DFT code. A line's strength, averaged over directions, is 974.88 |p|² in km/mol of cells, with p in e/√amu. For the strongest, at 625 cm⁻¹ (Au), that is 974.88 × 6.69237 = 6524.3 km/mol, or 3262.1 for each of the cell's 2 formula units.

| cm⁻¹ | µm | Symmetry | Strength (km/mol per formula unit) | Share of all (%) | Share along x, y, z (%) | Kinetic energy and motion |
| --- | --- | --- | --- | --- | --- | --- |
| 56.7 | 176.4 | Bu (⊥ b) | 0.516 | 0.0 | 18 0 82 | Au 65%, Ta 19% |
| 58.2 | 171.7 | Au (∥ b) | 2.18 | 0.0 | 0 100 0 | Au 91% |
| 69.6 | 143.7 | Au (∥ b) | 19.1 | 0.2 | 0 100 0 | Ta 50%, Au 42% |
| 73.8 | 135.5 | Bu (⊥ b) | 2.97 | 0.0 | 37 0 63 | Au 96% |
| 90.0 | 111.1 | Bu (⊥ b) | 7.25 | 0.1 | 62 0 38 | Au 63%, Ta 27% |
| 102.9 | 97.1 | Bu (⊥ b) | 3.77 | 0.0 | 1 0 99 | Au 92% |
| 115.2 | 86.8 | Bu (⊥ b) | 19.4 | 0.2 | 85 0 15 | Au 76% |
| 124.8 | 80.1 | Au (∥ b) | 6.20 | 0.1 | 0 100 0 | Au 96% |
| 131.0 | 76.3 | Au (∥ b) | 9.10 | 0.1 | 0 100 0 | O 85% |
| 178.3 | 56.1 | Bu (⊥ b) | 144 | 1.2 | 44 0 56 | Ta 35%, Au 28%, O 21% |
| 178.5 | 56.0 | Au (∥ b) | 687 | 5.6 | 0 100 0 | O 60%, Ta 19%, V 18% |
| 193.1 | 51.8 | Bu (⊥ b) | 10.2 | 0.1 | 2 0 98 | V 34%, O 27%, Au 22% |
| 209.6 | 47.7 | Au (∥ b) | 0.0170 | 0.0 | 0 100 0 | O 94% |
| 216.9 | 46.1 | Au (∥ b) | 7.63 | 0.1 | 0 100 0 | O 96% |
| 235.3 | 42.5 | Bu (⊥ b) | 12.5 | 0.1 | 92 0 8 | O 42%, V 38% |
| 271.4 | 36.9 | Bu (⊥ b) | 290 | 2.4 | 65 0 35 | O 77% |
| 279.7 | 35.8 | Au (∥ b) | 35.6 | 0.3 | 0 100 0 | O 97% |
| 287.5 | 34.8 | Bu (⊥ b) | 206 | 1.7 | 25 0 75 | O 91% |
| 317.2 | 31.5 | Au (∥ b) | 3.63 | 0.0 | 0 100 0 | O 77%, V 22% |
| 349.5 | 28.6 | Au (∥ b) | 131 | 1.1 | 0 100 0 | O 98% |
| 353.5 | 28.3 | Bu (⊥ b) | 113 | 0.9 | 93 0 7 | O 94% |
| 391.9 | 25.5 | Bu (⊥ b) | 298 | 2.4 | 82 0 18 | O 91% |
| 411.8 | 24.3 | Bu (⊥ b) | 100 | 0.8 | 1 0 99 | O 84% |
| 415.3 | 24.1 | Au (∥ b) | 2.58 | 0.0 | 0 100 0 | O 96% |
| 493.2 | 20.3 | Bu (⊥ b) | 660 | 5.4 | 60 0 40 | O 93% |
| 529.1 | 18.9 | Bu (⊥ b) | 95.1 | 0.8 | 98 0 2 | O 86% |
| 624.5 | 16.0 | Au (∥ b) | 3262 | 26.6 | 0 100 0 | O 85% |
| 683.1 | 14.6 | Au (∥ b) | 82.6 | 0.7 | 0 100 0 | O 80%, V 19%; stretches V–O |
| 695.6 | 14.4 | Bu (⊥ b) | 1053 | 8.6 | 1 0 99 | O 83%, V 16%; stretches V–O |
| 793.9 | 12.6 | Bu (⊥ b) | 2160 | 17.6 | 99 0 1 | O 94% |
| 826.4 | 12.1 | Bu (⊥ b) | 1982 | 16.2 | 99 0 1 | O 75%, V 25%; stretches V–O |
| 865.4 | 11.6 | Bu (⊥ b) | 440 | 3.6 | 6 0 94 | O 86%; stretches V–O |
| 986.2 | 10.1 | Bu (⊥ b) | 423 | 3.4 | 77 0 23 | O 94% |

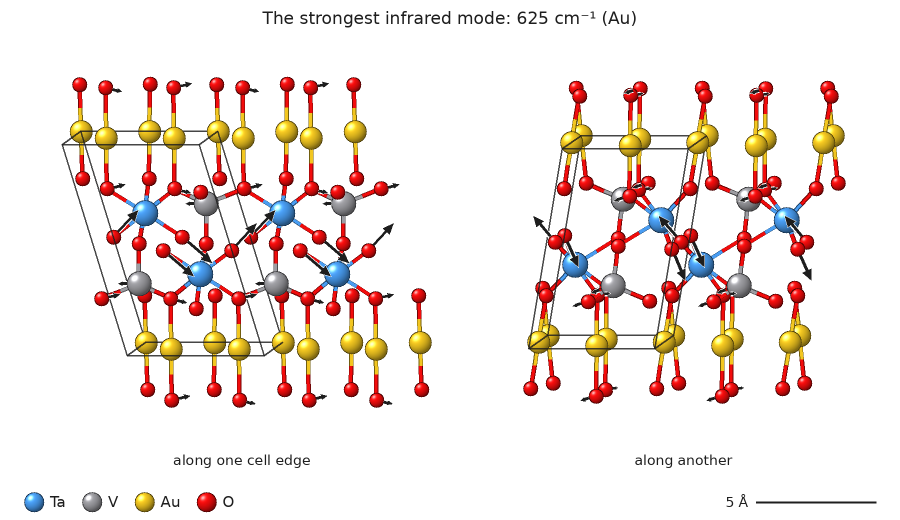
The strongest infrared mode of polymorph F2 of TaVAu2O6, at 625 cm⁻¹ (Au). Its kinetic energy and motion: O 85%. The arrows give the atoms' displacements, much enlarged and seen along two edges of the cell. Those under 15% of the largest are left out.

## The spectrum

A line's oscillator tensor is S(αβ) = 4π(e²/4πε₀) p(α) p(β)/V, with e²/4πε₀ = 14.400 eV Å and V = 265.91 Å³, times 521.47² to put it in cm⁻². With ε∞, from the permittivity's run, in the last row:

| cm⁻¹ | S xx | yy | zz | yz | xz | xy |
| --- | --- | --- | --- | --- | --- | --- |
| 56.7 | 35 | 0 | 161 | 0 | -75 | 0 |
| 58.2 | 0 | 827 | 0 | 0 | 0 | 0 |
| 69.6 | 0 | 7232 | 0 | 0 | 0 | 0 |
| 73.8 | 422 | 0 | 706 | 0 | 546 | 0 |
| 90.0 | 1709 | 0 | 1045 | 0 | 1337 | 0 |
| 102.9 | 11 | 0 | 1421 | 0 | -127 | 0 |
| 115.2 | 6261 | 0 | 1102 | 0 | 2627 | 0 |
| 124.8 | 0 | 2355 | 0 | 0 | 0 | 0 |
| 131.0 | 0 | 3455 | 0 | 0 | 0 | 0 |
| 178.3 | 23851 | 0 | 30654 | 0 | 27039 | 0 |
| 178.5 | 0 | 260787 | 0 | 0 | 0 | 0 |
| 193.1 | 92 | 0 | 3763 | 0 | -588 | 0 |
| 209.6 | 0 | 6 | 0 | 0 | 0 | 0 |
| 216.9 | 0 | 2898 | 0 | 0 | 0 | 0 |
| 235.3 | 4372 | 0 | 367 | 0 | -1267 | 0 |
| 271.4 | 71395 | 0 | 38694 | 0 | -52560 | 0 |
| 279.7 | 0 | 13527 | 0 | 0 | 0 | 0 |
| 287.5 | 19559 | 0 | 58735 | 0 | 33894 | 0 |
| 317.2 | 0 | 1377 | 0 | 0 | 0 | 0 |
| 349.5 | 0 | 49679 | 0 | 0 | 0 | 0 |
| 353.5 | 39915 | 0 | 2848 | 0 | 10663 | 0 |
| 391.9 | 93186 | 0 | 19922 | 0 | -43087 | 0 |
| 411.8 | 206 | 0 | 37853 | 0 | 2789 | 0 |
| 415.3 | 0 | 979 | 0 | 0 | 0 | 0 |
| 493.2 | 149490 | 0 | 101047 | 0 | 122904 | 0 |
| 529.1 | 35416 | 0 | 671 | 0 | 4875 | 0 |
| 624.5 | 0 | 1238418 | 0 | 0 | 0 | 0 |
| 683.1 | 0 | 31340 | 0 | 0 | 0 | 0 |
| 695.6 | 2752 | 0 | 396818 | 0 | 33045 | 0 |
| 793.9 | 809735 | 0 | 10111 | 0 | -90484 | 0 |
| 826.4 | 741482 | 0 | 10982 | 0 | 90238 | 0 |
| 865.4 | 10067 | 0 | 156884 | 0 | -39741 | 0 |
| 986.2 | 123765 | 0 | 36879 | 0 | 67560 | 0 |
| ε∞ | 7.398 | 8.907 | 7.723 | 0.000 | -0.304 | 0.000 |

Each line is a damped oscillator, which adds S/(ω₀² − ω² − iγω) to ε∞. A harmonic calculation gives no γ, so for drawing and tabulating the curves it is set to 3 cm⁻¹ plus 2% of ω₀, which is a setting and not a result. The peaks' heights rest on that, and their areas don't. With the complex index N = √ε, the reflectivity at normal incidence is |(N − 1)/(N + 1)|² and the absorption coefficient is 4πω Im N, with ω in cm⁻¹. Where a line is strong enough for its longitudinal frequency to lie well above it compared with the damping, the real part of the permittivity along its polarisation is negative over much of the range between the two, so light of that polarisation is strongly reflected there (a reststrahlen band), with a peak reflectivity that depends on the assumed damping. The permittivity has off-diagonal entries, which mix the polarisations, so these curves from its diagonal are approximate.

| cm⁻¹ | ε xx (real, imaginary) | ε yy (real, imaginary) | ε zz (real, imaginary) | Reflectivity along x, y, z (%) | Mean absorption (cm⁻¹) |
| --- | --- | --- | --- | --- | --- |
| 15 | 14.42, 0.01 | 23.24, 0.06 | 12.48, 0.01 | 34.0 43.1 31.2 | 0.597 |
| 30 | 14.52, 0.03 | 23.78, 0.14 | 12.58, 0.03 | 34.1 43.5 31.4 | 2.81 |
| 45 | 14.73, 0.06 | 25.12, 0.36 | 12.81, 0.07 | 34.4 44.5 31.7 | 9.97 |
| 60 | 15.02, 0.15 | 26.48, 3.29 | 12.77, 0.30 | 34.8 45.7 31.7 | 95.7 |
| 75 | 14.93, 1.17 | 15.14, 3.59 | 12.19, 1.79 | 34.8 35.8 31.1 | 272 |
| 90 | 15.20, 4.15 | 22.23, 0.61 | 12.95, 2.64 | 36.1 42.3 32.5 | 361 |
| 105 | 16.37, 0.85 | 25.28, 0.65 | 11.41, 1.89 | 36.5 44.7 29.9 | 197 |
| 120 | 10.22, 2.52 | 29.82, 1.88 | 11.79, 0.62 | 28.3 47.7 30.2 | 329 |
| 135 | 13.87, 0.37 | 28.59, 3.06 | 13.23, 0.26 | 33.3 47.1 32.3 | 210 |
| 150 | 15.49, 0.41 | 39.33, 3.09 | 14.66, 0.44 | 35.4 52.6 34.3 | 224 |
| 165 | 18.43, 1.30 | 65.65, 12.52 | 18.16, 1.62 | 38.8 61.3 38.5 | 767 |
| 180 | 5.93, 16.29 | -69.00, 184.20 | 2.12, 21.02 | 45.8 85.0 52.9 | 12816 |
| 195 | 10.86, 1.01 | -27.38, 8.59 | 6.24, 3.27 | 28.7 89.6 21.9 | 4968 |
| 210 | 13.44, 0.51 | -7.08, 2.87 | 9.69, 0.57 | 32.7 78.2 26.4 | 2529 |
| 225 | 15.51, 0.76 | -0.99, 1.51 | 11.58, 0.47 | 35.4 37.5 29.8 | 1269 |
| 240 | 15.57, 1.73 | 3.51, 0.81 | 13.24, 0.70 | 35.7 9.9 32.4 | 533 |
| 255 | 20.49, 2.32 | 6.45, 0.67 | 16.52, 1.58 | 40.9 19.1 36.7 | 621 |
| 270 | 23.35, 29.02 | 9.42, 1.33 | 20.05, 16.85 | 55.3 26.1 47.7 | 5208 |
| 285 | 7.59, 8.87 | 6.03, 2.56 | 15.07, 19.44 | 34.2 20.2 48.4 | 4922 |
| 300 | 6.81, 1.75 | 8.96, 0.64 | 0.53, 2.97 | 20.8 25.0 20.3 | 1954 |
| 315 | 10.37, 0.86 | 10.86, 0.95 | 5.28, 0.85 | 27.8 28.7 15.8 | 608 |
| 330 | 12.96, 0.99 | 12.79, 1.15 | 7.30, 0.49 | 32.0 31.8 21.2 | 539 |
| 345 | 17.04, 3.47 | 17.20, 8.11 | 8.73, 0.58 | 37.8 40.3 24.5 | 2122 |
| 360 | 8.46, 4.99 | 5.24, 2.81 | 9.11, 0.71 | 28.3 19.0 25.3 | 2319 |
| 375 | 14.70, 2.83 | 8.63, 0.72 | 10.77, 0.83 | 34.9 24.3 28.5 | 967 |
| 390 | 16.60, 20.00 | 10.12, 0.41 | 12.14, 4.87 | 49.0 27.2 32.9 | 4767 |
| 405 | 3.04, 3.56 | 11.13, 0.37 | 11.54, 4.22 | 18.2 29.0 31.6 | 2665 |
| 420 | 7.51, 1.15 | 11.73, 0.41 | 4.97, 2.96 | 22.0 30.1 18.8 | 1597 |
| 435 | 9.81, 0.79 | 12.50, 0.31 | 7.76, 0.79 | 26.7 31.3 22.4 | 567 |
| 450 | 11.73, 0.86 | 13.23, 0.32 | 9.37, 0.63 | 30.1 32.4 25.8 | 514 |
| 465 | 14.19, 1.46 | 13.99, 0.36 | 11.10, 0.98 | 33.8 33.4 29.1 | 755 |
| 480 | 19.04, 4.82 | 14.81, 0.41 | 14.34, 3.21 | 40.2 34.5 34.6 | 2057 |
| 495 | 4.32, 22.20 | 15.76, 0.49 | 4.26, 14.90 | 52.6 35.7 44.8 | 11315 |
| 510 | 3.60, 3.73 | 16.89, 0.62 | 3.40, 2.17 | 19.2 37.1 13.3 | 3268 |
| 525 | 7.86, 4.71 | 18.30, 0.80 | 5.92, 0.83 | 27.1 38.6 17.7 | 2354 |
| 540 | 5.21, 1.99 | 20.14, 1.10 | 7.07, 0.46 | 17.2 40.4 20.6 | 1441 |
| 555 | 7.30, 0.75 | 22.70, 1.60 | 7.90, 0.34 | 21.3 42.7 22.6 | 852 |
| 570 | 8.53, 0.49 | 26.54, 2.56 | 8.55, 0.30 | 24.1 45.7 24.1 | 918 |
| 585 | 9.42, 0.40 | 32.97, 4.77 | 9.16, 0.31 | 25.9 49.8 25.4 | 1301 |
| 600 | 10.17, 0.37 | 45.70, 11.67 | 9.80, 0.35 | 27.3 55.9 26.6 | 2441 |
| 615 | 10.85, 0.37 | 71.71, 51.20 | 10.53, 0.45 | 28.6 66.6 28.0 | 7698 |
| 630 | 11.54, 0.39 | -51.30, 85.13 | 11.48, 0.62 | 29.7 82.2 29.7 | 23301 |
| 645 | 12.25, 0.43 | -32.98, 16.12 | 12.83, 0.98 | 30.9 86.5 31.8 | 16485 |
| 660 | 13.04, 0.50 | -16.97, 6.14 | 15.07, 1.87 | 32.1 85.7 35.1 | 12426 |
| 675 | 13.96, 0.62 | -8.96, 4.37 | 19.48, 4.95 | 33.4 77.1 40.7 | 10508 |
| 690 | 15.04, 0.89 | -7.41, 3.39 | 23.20, 23.66 | 34.9 76.5 52.6 | 14835 |
| 705 | 16.14, 1.05 | -4.21, 1.53 | -8.90, 15.06 | 36.2 76.5 63.4 | 17272 |
| 720 | 17.92, 1.32 | -1.98, 0.97 | -2.42, 3.68 | 38.2 65.2 46.1 | 10403 |
| 735 | 20.36, 1.92 | -0.41, 0.70 | 1.24, 1.58 | 40.7 33.7 8.3 | 4963 |
| 750 | 24.06, 3.17 | 0.77, 0.53 | 3.22, 0.92 | 44.0 2.3 9.1 | 2717 |
| 765 | 30.35, 6.39 | 1.68, 0.42 | 4.52, 0.68 | 48.6 2.2 13.3 | 2874 |
| 780 | 41.74, 19.06 | 2.42, 0.34 | 5.57, 0.72 | 56.0 5.0 16.6 | 5556 |
| 795 | 14.26, 57.42 | 3.03, 0.28 | 5.98, 1.17 | 66.5 7.4 18.2 | 16838 |
| 810 | 4.22, 25.99 | 3.53, 0.24 | 6.60, 0.84 | 55.5 9.4 19.6 | 12050 |
| 825 | -1.30, 49.77 | 3.96, 0.20 | 7.35, 1.42 | 67.5 11.0 21.8 | 18540 |
| 840 | -24.55, 17.79 | 4.34, 0.17 | 8.22, 1.62 | 80.4 12.4 23.9 | 19568 |
| 855 | -14.21, 6.36 | 4.66, 0.15 | 9.97, 4.56 | 81.9 13.5 29.8 | 16471 |
| 870 | -8.83, 3.54 | 4.94, 0.13 | 2.41, 7.54 | 80.0 14.4 32.5 | 17192 |
| 885 | -5.34, 2.01 | 5.20, 0.12 | 2.35, 2.01 | 77.4 15.2 10.7 | 11061 |
| 900 | -2.91, 1.37 | 5.42, 0.11 | 3.77, 0.82 | 68.7 15.9 10.9 | 7464 |
| 915 | -1.13, 1.04 | 5.62, 0.09 | 4.61, 0.47 | 47.4 16.5 13.4 | 4914 |
| 930 | 0.30, 0.90 | 5.80, 0.09 | 5.17, 0.34 | 10.4 17.1 15.2 | 2576 |
| 945 | 1.58, 0.93 | 5.97, 0.08 | 5.62, 0.31 | 4.0 17.6 16.6 | 1724 |
| 960 | 2.93, 1.31 | 6.12, 0.07 | 6.06, 0.41 | 9.2 18.0 17.9 | 1891 |
| 975 | 4.29, 3.17 | 6.25, 0.06 | 6.49, 0.96 | 18.2 18.4 19.3 | 3773 |
| 990 | 0.35, 5.24 | 6.38, 0.06 | 5.33, 1.57 | 30.3 18.7 16.8 | 7938 |
| 1005 | 0.03, 1.72 | 6.50, 0.05 | 5.25, 0.52 | 18.5 19.0 15.5 | 4392 |
| 1020 | 1.17, 0.78 | 6.60, 0.05 | 5.60, 0.23 | 2.9 19.3 16.5 | 1711 |
| 1035 | 1.94, 0.47 | 6.70, 0.05 | 5.83, 0.14 | 3.3 19.6 17.2 | 896 |
| 1050 | 2.49, 0.34 | 6.80, 0.04 | 6.00, 0.10 | 5.2 19.8 17.7 | 594 |
| 1065 | 2.91, 0.26 | 6.88, 0.04 | 6.14, 0.08 | 6.9 20.1 18.0 | 443 |
| 1080 | 3.25, 0.21 | 6.96, 0.04 | 6.24, 0.06 | 8.3 20.3 18.4 | 354 |
| 1095 | 3.54, 0.18 | 7.04, 0.04 | 6.34, 0.05 | 9.4 20.5 18.6 | 295 |
| 1110 | 3.79, 0.15 | 7.11, 0.03 | 6.41, 0.05 | 10.3 20.7 18.8 | 253 |
| 1125 | 4.01, 0.13 | 7.17, 0.03 | 6.48, 0.04 | 11.1 20.8 19.0 | 221 |
| 1140 | 4.20, 0.12 | 7.23, 0.03 | 6.55, 0.04 | 11.8 21.0 19.2 | 196 |
| 1155 | 4.37, 0.10 | 7.29, 0.03 | 6.60, 0.03 | 12.4 21.1 19.3 | 176 |
| 1170 | 4.52, 0.09 | 7.35, 0.03 | 6.65, 0.03 | 13.0 21.3 19.5 | 160 |

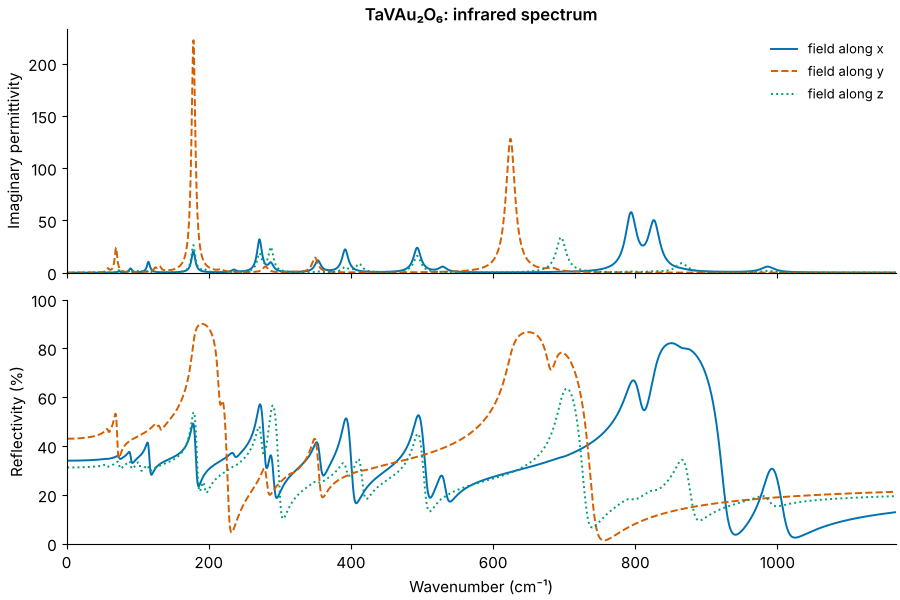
The imaginary permittivity (top) and the reflectivity at normal incidence (bottom) of polymorph F2 of TaVAu2O6, for light polarised along each Cartesian axis. Each line has an assumed width of 3 cm⁻¹ plus 2% of its frequency.

Without damping, the widest bands of negative permittivity are 866–927 cm⁻¹ along x; 683–740 cm⁻¹ along y; 696–731 cm⁻¹ along z.

## Error bars

The whole strength is 12268 ± 327 km/mol per formula unit. Worked out again, it changes by 326.3 with the Born charges raised by the program's estimate of their error. With the field's response in HSE06 instead it is 12131 km/mol per formula unit, which the error bar leaves out.

The error bars are numerical, and rounded up. They leave out the functional's own error, which is usually the larger, and all effects of temperature.

## Limits

Widths are assumed. Overtones, combinations, free carriers and the shifts that a powder's grains cause are left out.
